# Adsorption of small molecules: BaReMo5, polymorph F1

BaReMo5 is treated as an alloy, with no charges.

## Set-up

The slabs are cut from F1-1, the ordering of polymorph F1 that stands for the most weight at 300 K, 65%. Its indices are those of the surface energies.

The adsorption energy is E = E_both − E_slab − E_molecule, which is negative where the molecule binds. It bears on how the crystal takes to air, and on its use as a sensor or a catalyst.

The face is (001), on its best cut. It is the upper side of the (001) slab, whose other side differs and isn't searched. It is in a slab of 168 atoms whose surface cell is 8.85 by 8.85 Å at 90.0°, with one molecule in it. The sites are searched in PET-MAD, an open machine-learned potential trained on r²SCAN, with the D3 dispersion correction added. D3 alone treats Mo as Ag and Re as Au. In each try the molecule is turned at random, lowered at a random place until it touches, and relaxed together with 8 of the slab's atoms. Those over 4 Å under the top are held. Water is also started split, as OH and H. A molecule counts as split if its own bonds have changed. After each try the molecule is taken away and the face relaxed again. If that lies over 0.05 eV under the clean face, the molecule has also set off a change of the face, and E_slab is the changed face's energy. A try doesn't count if it gains over 6 eV, if it only swaps an H with the slab, or if the molecule or a piece of it ends over 4.5 Å from the slab.

## The search

PET-MAD returned −1781.6830 eV for the clean slab, and the following for the molecules alone.

| Molecule | Energy (eV) | Bonds (Å) |
| --- | --- | --- |
| H₂O | −15.3019 | O–H 0.96, O–H 0.96 |
| CO₂ | −24.7570 | C–O 1.16, C–O 1.16 |
| CO | −16.0395 | O–C 1.13 |
| NH₃ | −20.7768 | N–H 1.01, N–H 1.01, N–H 1.01 |

### H₂O

The contacts are the shortest distance from each of the molecule's elements to the slab, and name the molecule's atom first. The height is its mean above the face's outermost atom.

| Started | Ended | Energy (eV) | E_slab (eV) | Adsorption energy (eV) | Its bonds (Å) | Closest contacts (Å) | Height (Å) | Face's largest move (Å) | Counts |
| --- | --- | --- | --- | --- | --- | --- | --- | --- | --- |
| split | split | −1800.3110 | −1781.6830 | −3.326 | O–H 0.96 | O–Ba 2.59, H–Ba 2.61 | 0.50 | 1.76 | yes |
| split | split | −1800.2314 | −1781.6830 | −3.246 | O–H 0.97 | O–Ba 2.62, H–Ba 2.63 | 0.51 | 1.51 | yes |
| split | split | −1800.1673 | −1781.6830 | −3.182 | O–H 0.96 | H–Ba 2.43, O–Ba 2.52 | 1.03 | 1.32 | yes |
| split | split | −1800.1629 | −1781.6830 | −3.178 | O–H 0.96 | H–Ba 2.43, O–Ba 2.52 | 1.03 | 1.24 | yes |
| split | split | −1800.1626 | −1781.6830 | −3.178 | O–H 0.97 | O–Ba 2.60, H–Ba 2.70 | 0.57 | 1.08 | yes |
| split | split | −1800.0398 | −1781.6830 | −3.055 | O–H 0.97 | H–Ba 2.50, O–Ba 2.57 | 1.03 | 1.54 | yes, though still falling |
| split | split | −1800.0312 | −1781.6830 | −3.046 | O–H 0.96 | O–Ba 2.47, H–Ba 2.62 | 0.80 | 1.61 | yes |
| whole | whole | −1797.7242 | −1781.6830 | −0.739 | O–H 0.97, O–H 1.05 | O–Ba 2.76, H–Ba 2.91 | 1.29 | 0.45 | yes |
| whole | whole | −1797.7209 | −1781.6830 | −0.736 | O–H 0.97, O–H 1.04 | O–Ba 2.77, H–Ba 2.90 | 1.41 | 0.46 | yes |
| whole | whole | −1797.6475 | −1781.6830 | −0.663 | O–H 0.97, O–H 0.99 | O–Ba 2.82, H–Ba 3.18 | 2.05 | 0.51 | yes |
| whole | whole | −1797.4933 | −1781.6830 | −0.508 | O–H 0.97, O–H 0.97 | O–Ba 2.71, H–Ba 3.16 | 2.43 | 0.83 | yes |
| whole | whole | −1797.4816 | −1781.6830 | −0.497 | O–H 0.96, O–H 0.97 | O–Ba 2.71, H–Ba 3.27 | 3.02 | 0.61 | yes |
| whole | whole | −1797.4723 | −1781.6830 | −0.487 | O–H 0.96, O–H 0.96 | O–Ba 2.72, H–Ba 3.31 | 3.05 | 0.56 | yes |
| whole | whole | −1797.4540 | −1781.6830 | −0.469 | O–H 0.96, O–H 0.96 | O–Ba 2.73, H–Ba 3.34 | 3.08 | 0.42 | yes |

### CO₂

| Started | Ended | Energy (eV) | E_slab (eV) | Adsorption energy (eV) | Its bonds (Å) | Closest contacts (Å) | Height (Å) | Face's largest move (Å) | Counts |
| --- | --- | --- | --- | --- | --- | --- | --- | --- | --- |
| whole | whole | −1810.1965 | −1781.6830 | −3.757 | C–O 1.43, C–O 1.45 | O–Ba 2.49, C–Ba 2.65 | −0.51 | 0.92 | yes |
| whole | whole | −1809.9970 | −1781.6830 | −3.557 | C–O 1.35, C–O 1.39 | O–Ba 2.46, C–Ba 2.81 | −0.16 | 0.52 | yes |
| whole | whole | −1809.3451 | −1781.6830 | −2.905 | C–O 1.30, C–O 1.30 | O–Ba 2.51, C–Ba 2.76 | −0.42 | 1.25 | yes, though still falling |
| whole | whole | −1806.8270 | −1781.6830 | −0.387 | C–O 1.16, C–O 1.17 | O–Ba 6.16, C–Ba 6.49 | 6.21 | 0.44 | no: it left the face |
| whole | whole | −1806.7880 | −1781.6830 | −0.348 | C–O 1.16, C–O 1.17 | C–Ba 6.47, O–Ba 6.50 | 6.36 | 0.43 | no: it left the face |
| whole | whole | −1806.5704 | −1781.6830 | −0.130 | C–O 1.16, C–O 1.17 | O–Ba 2.91, C–Ba 3.93 | 3.85 | 0.52 | yes |
| whole | whole | −1806.4989 | −1781.6830 | −0.059 | C–O 1.26, C–O 1.27 | O–Ba 2.68, C–Ba 3.71 | 2.53 | 0.66 | yes, though still falling |

### CO

| Started | Ended | Energy (eV) | E_slab (eV) | Adsorption energy (eV) | Its bonds (Å) | Closest contacts (Å) | Height (Å) | Face's largest move (Å) | Counts |
| --- | --- | --- | --- | --- | --- | --- | --- | --- | --- |
| whole | whole | −1800.7098 | −1781.6830 | −2.987 | O–C 1.42 | C–Ba 2.49, O–Ba 2.50 | −0.61 | 0.71 | yes |
| whole | whole | −1800.6967 | −1781.6830 | −2.974 | O–C 1.41 | C–Ba 2.49, O–Ba 2.50 | −0.61 | 0.74 | yes |
| whole | whole | −1800.6665 | −1781.6830 | −2.944 | O–C 1.42 | C–Ba 2.51, O–Ba 2.71 | −0.08 | 0.69 | yes |
| whole | whole | −1800.3757 | −1781.6830 | −2.653 | O–C 1.41 | C–Ba 2.54, O–Ba 2.61 | −0.57 | 1.48 | yes, though still falling |
| whole | whole | −1799.8829 | −1781.6830 | −2.160 | O–C 1.34 | O–Ba 2.45, C–Ba 2.69 | 0.00 | 0.56 | yes, though still falling |
| whole | whole | −1798.0449 | −1781.6830 | −0.322 | O–C 1.14 | C–Ba 2.89, O–Ba 4.04 | 3.30 | 0.49 | yes |
| whole | whole | −1798.0152 | −1781.6830 | −0.293 | O–C 1.14 | C–Ba 2.92, O–Ba 4.06 | 3.46 | 0.22 | yes |

### NH₃

| Started | Ended | Energy (eV) | E_slab (eV) | Adsorption energy (eV) | Its bonds (Å) | Closest contacts (Å) | Height (Å) | Face's largest move (Å) | Counts |
| --- | --- | --- | --- | --- | --- | --- | --- | --- | --- |
| whole | whole | −1803.0762 | −1781.6830 | −0.616 | N–H 1.01, N–H 1.01, N–H 1.01 | N–Ba 2.94, H–Ba 3.43 | 3.23 | 0.98 | yes |
| whole | whole | −1803.0761 | −1781.6830 | −0.616 | N–H 1.01, N–H 1.01, N–H 1.01 | N–Ba 2.92, H–Ba 3.43 | 3.20 | 0.75 | yes |
| whole | whole | −1803.0731 | −1781.6830 | −0.613 | N–H 1.01, N–H 1.01, N–H 1.01 | N–Ba 2.94, H–Ba 3.44 | 3.18 | 1.02 | yes |
| whole | whole | −1803.0705 | −1781.6830 | −0.611 | N–H 1.01, N–H 1.01, N–H 1.01 | N–Ba 2.95, H–Ba 3.45 | 3.22 | 1.04 | yes |
| whole | whole | −1803.0625 | −1781.6830 | −0.603 | N–H 1.01, N–H 1.01, N–H 1.01 | N–Ba 2.94, H–Ba 3.44 | 3.17 | 1.12 | yes |
| whole | whole | −1803.0621 | −1781.6830 | −0.602 | N–H 1.01, N–H 1.01, N–H 1.01 | N–Ba 2.92, H–Ba 3.40 | 3.20 | 0.65 | yes |
| whole | whole | −1803.0565 | −1781.6830 | −0.597 | N–H 1.01, N–H 1.01, N–H 1.01 | N–Ba 2.93, H–Ba 3.43 | 3.16 | 0.55 | yes |

For the most strongly bound try, CO₂, E = −1810.1965 − (−1781.6830) − (−24.7570) = −3.757 eV. The whole search took 9 minutes on a machine with 60 CPU cores.

## Result

| Molecule | PET-MAD (eV) | Closest contacts (Å) |
| --- | --- | --- |
| CO₂ | −3.76 | O–Ba 2.49, C–Ba 2.65 |
| H₂O, split | −3.33 | O–Ba 2.59, H–Ba 2.61 |
| CO | −2.99 | C–Ba 2.49, O–Ba 2.50 |
| H₂O | −0.74 | O–Ba 2.76, H–Ba 2.91 |
| NH₃ | −0.62 | N–Ba 2.94, H–Ba 3.43 |

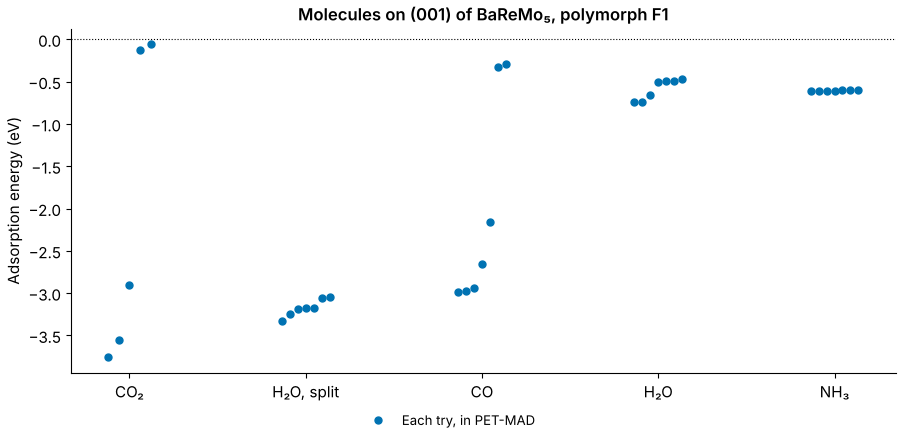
The adsorption energy at the end of each try that counts. Below zero the molecule is bound.

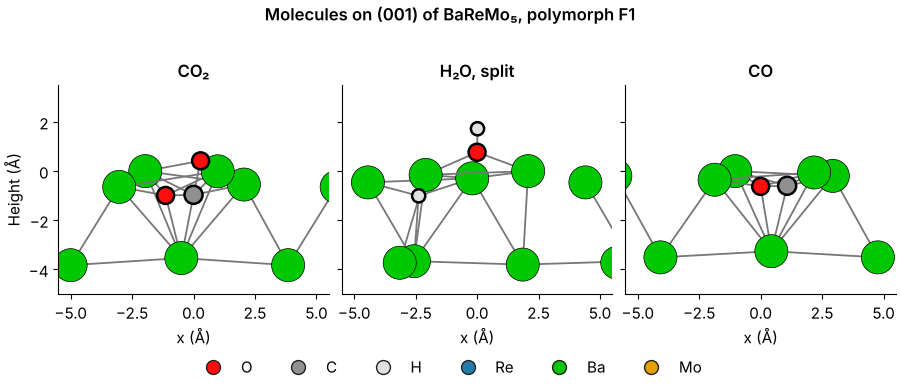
The geometries of the most strongly bound molecules in PET-MAD, seen along y, with a slice of the slab 7.2 Å deep. The molecule's atoms have heavy outlines and are drawn in front, and heights are from the face's outermost atom, which can lie outside the slice.

## Limits

These are static energies at 0 K for one molecule in each cell, with no zero-point energy or entropy. No barrier to splitting was calculated, and a search from random starts can miss the lowest site. Molecules with a spin, such as O₂, were left out, as PET-MAD has none. A try of CO₂ that ended 6.5 Å from the slab still has −0.35 eV, so PET-MAD probably overbinds this molecule by about that much. Under H₂O, split, an atom of the face moves 1.8 Å. Spin–orbit coupling is left out, though it is strong in Re. No try has a value in DFT, so these have no error bar.
